# The vibrations of Yb4Pb3Se3N12

The nominal charges in Yb4Pb3Se3N12 are Yb +3, Pb +4, Se +4 and N -3. These are the harmonic vibrations of its low states, in a learned interatomic potential.

## S1, at 0.0 meV/atom

Harmonic phonons, in a supercell of 132 atoms: the mean frequency is 8.56 THz and the highest 70.74 THz.
This small supercell only interpolates most wave vectors, so imaginary modes in it are weak evidence of instability. They came out at q = (0, 0, 0.5), 0.53i THz (its cell is too large to follow); q = (0, 0, 0), 0.53i THz; q = (0, 0.5, 0), 0.52i THz (its cell is too large to follow); q = (0, 0.5, 0.5), 0.52i THz (its cell is too large to follow).
On the mesh, 0.4% of the modes came out below 0.3i THz. Imaginary modes count as real in what follows.
The zero-point energy is 53.1 meV/atom. The vibrational free energy is -22.0 meV/atom at 300 K and -367.5 at 900 K, with entropies of 4.92 and 7.94 k per atom.

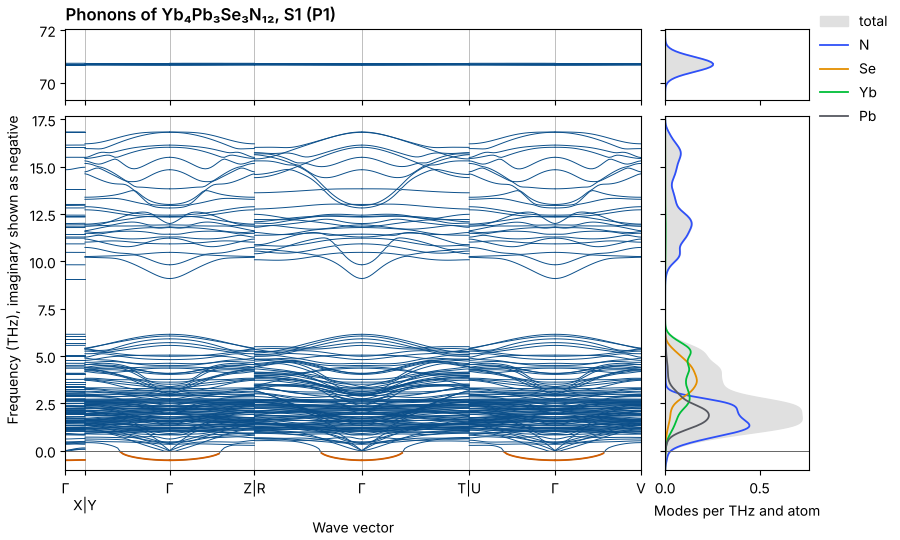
The phonon dispersion of S1, the lowest state, and its density of states by element, from finite displacements in a supercell of 1408 atoms in the learned potential, with no splitting of longitudinal and transverse optical modes at Γ (the frequency axis is broken). Branches fall to 0.50i THz, but the energy rises when the atoms are moved along the softest, so that may be a roughness of the potential, and is no sound sign of an instability. The top tenth of the frequency range, which ends near 70.8 THz, is 100% N by kinetic energy.

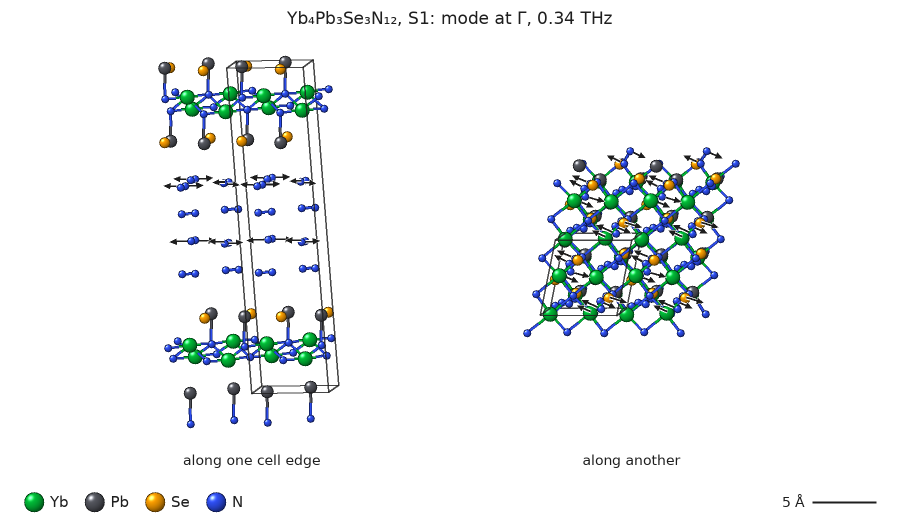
The lowest real optical mode at Γ, in S1: 0.34 THz (11 cm⁻¹). By kinetic energy it is 100% N. The arrows give the atoms' displacements, much enlarged and seen along two edges of the cell. Those under 15% of the largest are left out.

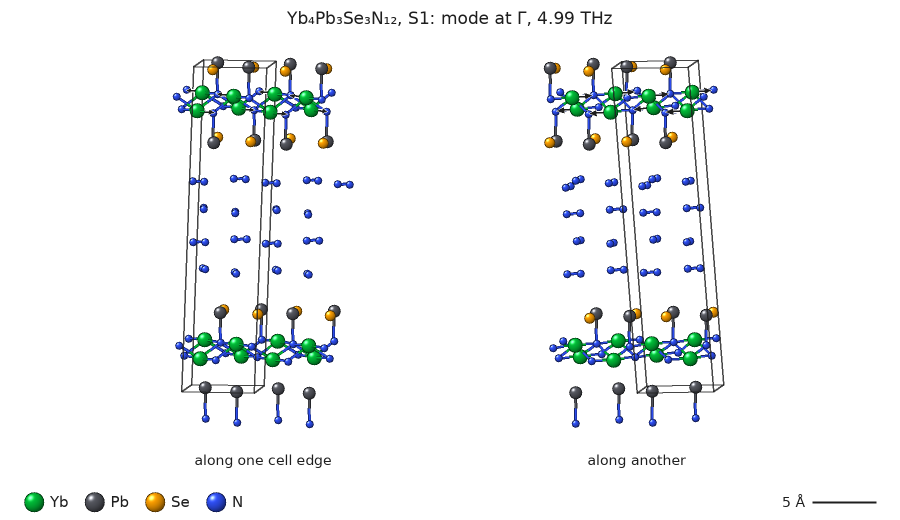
The mode at Γ in which Yb carries most of the motion, in S1: 4.99 THz (167 cm⁻¹). By kinetic energy it is 99% Yb. The arrows give the atoms' displacements, much enlarged and seen along two edges of the cell. Those under 15% of the largest are left out.

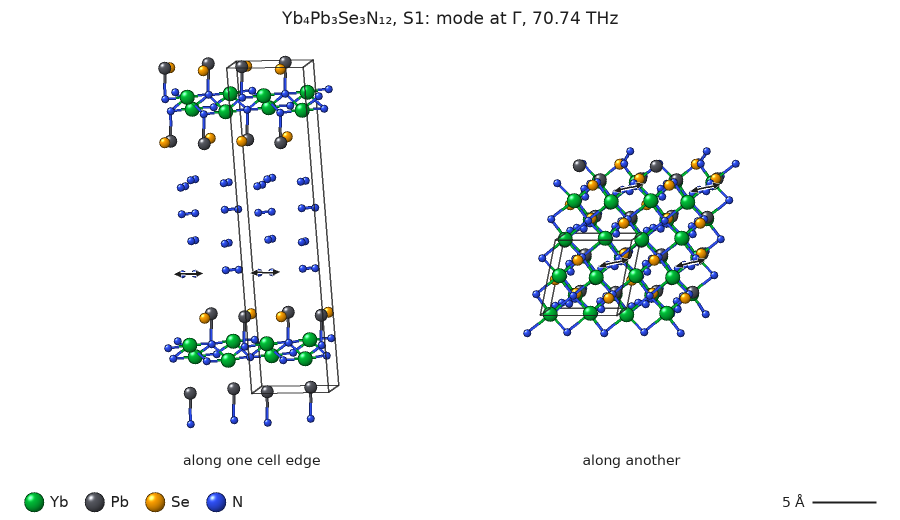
The highest mode at Γ, in S1: 70.74 THz (2360 cm⁻¹). By kinetic energy it is 100% N. The arrows give the atoms' displacements, much enlarged and seen along two edges of the cell. Those under 15% of the largest are left out.

## S14, at +1.6 meV/atom

Harmonic phonons, in a supercell of 132 atoms: the mean frequency is 8.48 THz and the highest 70.72 THz.
This small supercell only interpolates most wave vectors, so imaginary modes in it are weak evidence of instability. They came out at q = (0.5, 0.5, 0.5), 1.19i THz (its cell is too large to follow); q = (0.5, 0.5, 0), 1.19i THz (its cell is too large to follow); q = (0, 0.5, 0), 0.90i THz (its cell is too large to follow); q = (0, 0.5, 0.5), 0.90i THz (its cell is too large to follow).
On the mesh, 2.3% of the modes came out below 0.3i THz. Imaginary modes count as real in what follows.
The zero-point energy is 52.8 meV/atom. The vibrational free energy is -24.7 meV/atom at 300 K and -375.5 at 900 K, with entropies of 5.02 and 8.05 k per atom.

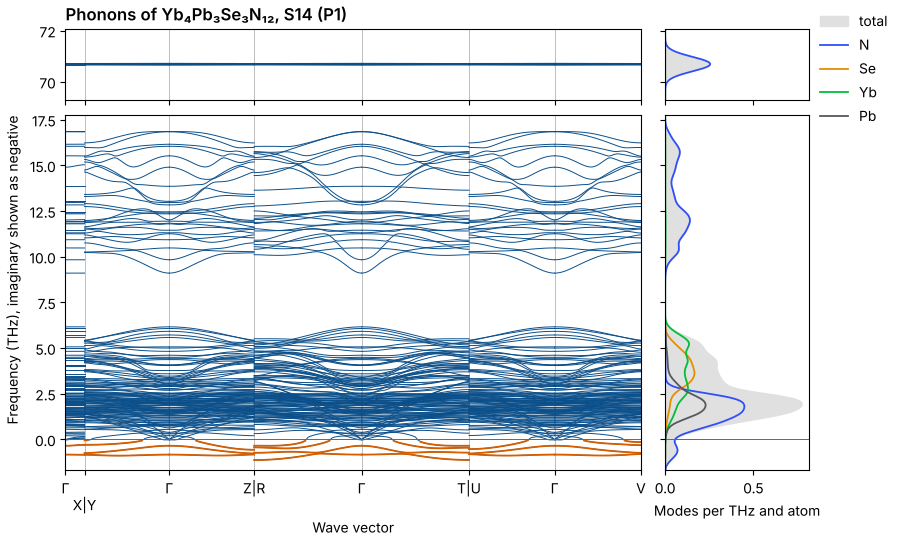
The phonon dispersion of S14, at +1.6 meV/atom, and its density of states by element, from finite displacements in a supercell of 1408 atoms in the learned potential, with no splitting of longitudinal and transverse optical modes at Γ (the frequency axis is broken). Branches fall to 1.14i THz, but the energy rises when the atoms are moved along the softest, so that may be a roughness of the potential, and is no sound sign of an instability. The top tenth of the frequency range, which ends near 70.7 THz, is 100% N by kinetic energy.

## S17, at +1.9 meV/atom

Harmonic phonons, in a supercell of 88 atoms: the mean frequency is 8.43 THz and the highest 70.72 THz.
At Γ, in THz: 0.00 0.00 0.00 0.20 0.36 0.43 0.46 0.57 0.59 0.64 0.71 0.80 0.92 0.95 1.07 1.17 1.18 1.25 1.28 1.45 1.47 1.49 1.51 1.55 1.63 1.66 1.75 1.88 2.15 2.22 2.36 2.39 2.43 2.50 2.58 2.70 2.86 2.92 3.01 3.01 3.06 3.26 3.76 4.37 4.44 4.55 4.63 4.86 5.03 5.53 9.33 10.05 11.23 11.56 11.90 12.59 12.66 12.87 12.98 13.62 14.78 15.48 70.64 70.64 70.68 70.71
This small supercell only interpolates most wave vectors, so imaginary modes in it are weak evidence of instability. They came out at q = (0.5, 0.5, 0.5), 1.52i THz; q = (0.5, 0.5, 0), 1.52i THz; q = (0, 0.5, 0.5), 1.03i THz; q = (0, 0.5, 0), 1.03i THz.
On the mesh, 3.1% of the modes came out below 0.3i THz. Imaginary modes count as real in what follows.
The zero-point energy is 52.7 meV/atom. The vibrational free energy is -26.2 meV/atom at 300 K and -379.9 at 900 K, with entropies of 5.08 and 8.10 k per atom.

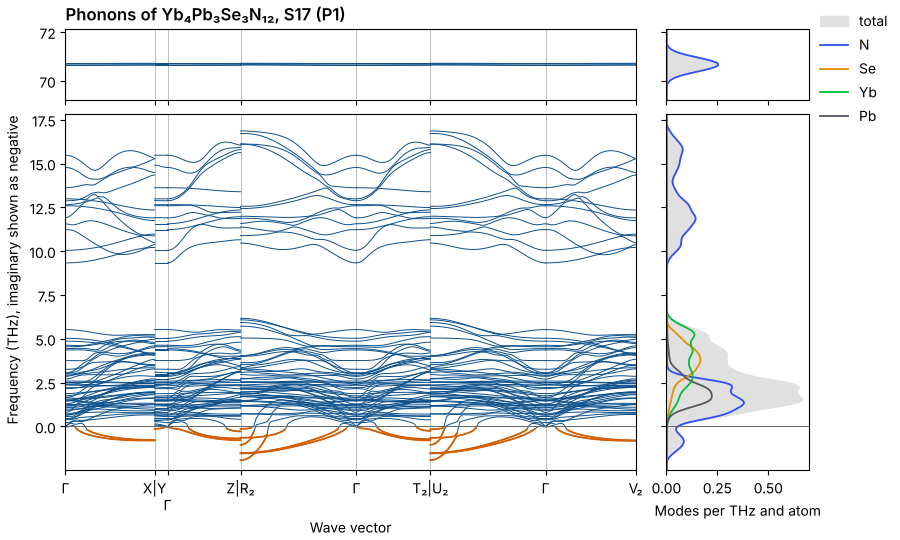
The phonon dispersion of S17, at +1.9 meV/atom, and its density of states by element, from finite displacements in a supercell of 704 atoms in the learned potential, with no splitting of longitudinal and transverse optical modes at Γ (the frequency axis is broken). Branches fall to 1.93i THz, and 3.2% of all modes lie below 0.3i THz, so it is dynamically unstable. The top tenth of the frequency range, which ends near 70.7 THz, is 100% N by kinetic energy.

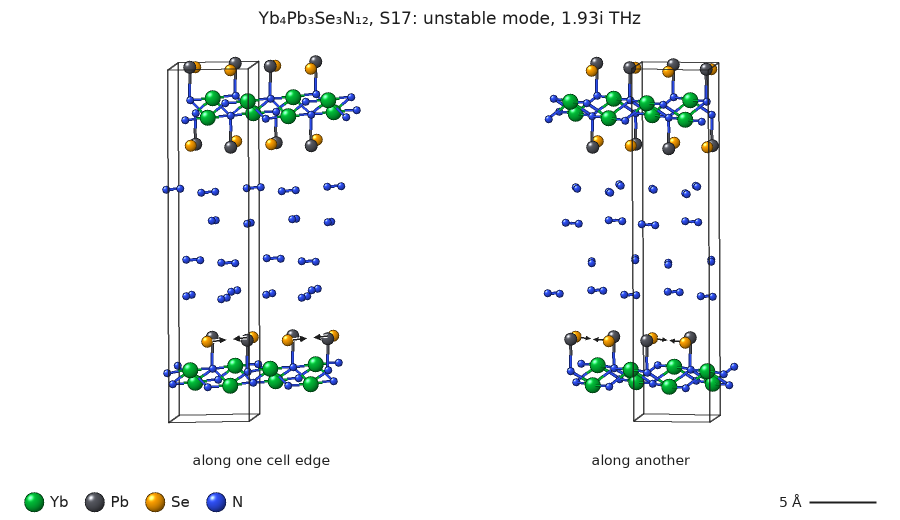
The softest mode of S17 among the wave vectors that the supercell holds, 1.93i THz at q = (0.5, 0.5, 0) in the primitive cell's axes, which is 98% Se by kinetic energy. Moved along it and relaxed, the structure fell by 0.5 meV/atom. The arrows give the atoms' displacements, much enlarged and seen along two edges of the cell. Those under 15% of the largest are left out.
